# Band edges against the vacuum: NaCr3Cl8O, polymorph F1

The nominal charges in NaCr3Cl8O are Na +1, Cr +3, Cl -1 and O -2.

## Set-up

The slabs are cut from S1, the ordering of polymorph F1 that stands for the most weight at 300 K, 100%. All the spins start parallel, as in the crystal's lowest order. No other order or filling of the orbitals was tried in the slabs. U is 2.2 eV on Cr, as calculated for this crystal. The crystal's cell and atoms were relaxed without U, and are kept. The slabs are those of the surface energies, with the same indices.

A crystal's levels have no zero of their own, so a slab ties them to the vacuum. A thin slab's own levels are moved by its faces and by confinement, so the crystal's edges are carried into it instead, by the potential at the cores of the atoms in its middle. The ionisation energy runs from the valence top to the vacuum, and the electron affinity from the conduction bottom. Both depend on the face, through its dipole.

## The crystal

In r²SCAN+rVV10+U on a 4×4×2 mesh, VASP printed the potential at each atom's core, and the levels at the k-points of the two edges:

```
 average (electrostatic) potential at core
       1-119.8788       2-119.8788       3 -50.0013       4 -50.0013       5-150.6909
       6-150.5884       7-150.2870       8-150.7527       9-150.7506      10-150.6637
      11-150.6637      12-150.7078      13-150.4200      14-150.6909      15-150.5884
      16-150.2870      17-150.4200      18-150.7078      19-150.7506      20-150.7527
      21-101.3688      22-100.8312      23-101.3688      24-100.8440      25-100.8312
      26-100.8440

 spin component 1
 k-point    11 :       0.0000    0.0000    0.5000
  band No.  band energies     occupation 
    118       1.7473      1.00000
    119       2.5421      1.00000
    120       2.6419      1.00000
    121       4.5519      0.00000
    122       4.6051      0.00000
    123       4.6649      0.00000

 spin component 1
 k-point    20 :       0.5000    0.5000    0.5000
  band No.  band energies     occupation 
    118       1.8316      1.00000
    119       2.5248      1.00000
    120       2.5773      1.00000
    121       4.5031      0.00000
    122       4.6086      0.00000
    123       4.6267      0.00000
```

The highest filled level is 2.642 eV and the lowest empty one 4.503, on the crystal's own zero. The gap on this mesh is 1.861 eV.

## The (001) face

The slab has 52 atoms in 1 repeat of the crystal, and as cut is 15.1 Å thick. No thicker one was run in DFT.

This is VASP's electrostatic energy of an electron, averaged over planes, on the slab's own zero. Each pair is a height above the slab's middle in Å and the energy in eV.

```
−14.44 4.360; −13.94 4.360; −13.44 4.360; −12.94 4.360; −12.44 4.361; −11.94 4.361; −11.44 4.361; −10.94 4.361; −10.44 4.360; −9.94 4.356; −9.44 4.333; −8.94 4.207; −8.44 3.537; −7.94 0.284; −7.44 −0.021; −6.94 1.160; −6.44 −4.069; −5.94 −10.401; −5.44 −4.148; −4.94 −3.621; −4.44 −10.120; −3.94 −4.539; −3.44 1.267; −2.94 −1.304; −2.44 −5.657; −1.94 −0.344; −1.44 −0.235; −0.94 −7.458; −0.44 −7.869; 0.06 −2.576; 0.56 −8.175; 1.06 −9.280; 1.56 −1.118; 2.06 −1.497; 2.56 −5.752; 3.06 −0.236; 3.56 −0.458; 4.06 −7.862; 4.56 −8.536; 5.06 −1.511; 5.56 −6.056; 6.06 −8.899; 6.56 −1.630; 7.06 1.827; 7.56 0.028; 8.06 1.130; 8.56 3.869; 9.06 4.454; 9.56 4.565; 10.06 4.585; 10.56 4.589; 11.06 4.589; 11.56 4.589; 12.06 4.589; 12.56 4.589; 13.06 4.589; 13.56 4.589; 14.06 4.589; 14.56 4.589
```

The vacuum level, read 1.5 Å from the cell's edge, is 4.360 eV below the slab and 4.589 above it. It changes by 0.000 eV over the next 0.7 Å inward.

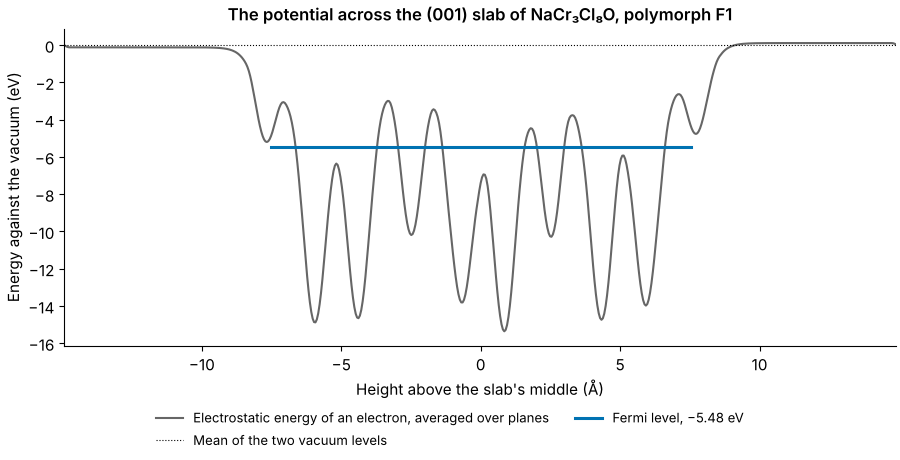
The potential across the (001) slab in r²SCAN+rVV10+U, with its Fermi level. The step at the cell's edge is the dipole correction.

```
 E-fermi :  -1.0024     XC(G=0):  -5.1837     alpha+bet : -4.7698
```

The slab's Fermi level is −1.002 eV, so its work function is 5.36 and 5.59 eV below and above. The crystal has a gap and this slab has none, so the face's own states hold the Fermi level, and it gives no band edges.

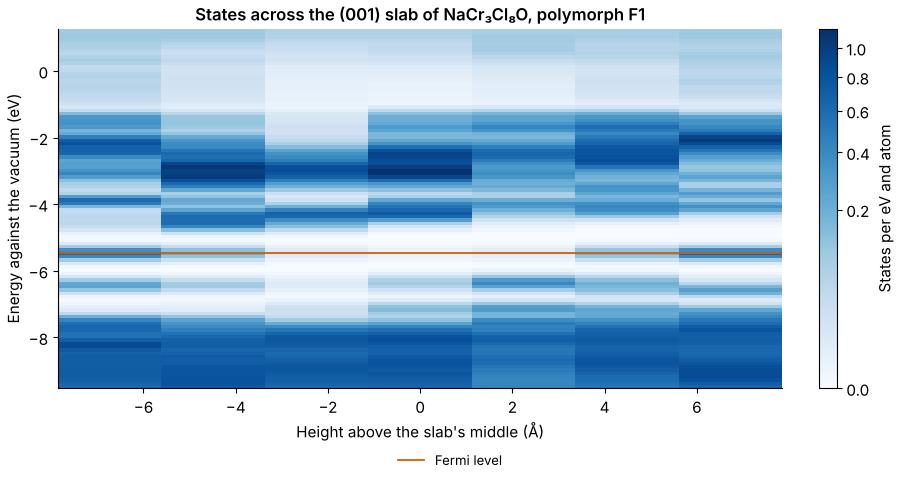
The density of states in slices across the (001) slab in r²SCAN+rVV10+U, counting only what lies within the atoms' spheres, with each atom shared between its two nearest slices. It comes from a 4×2×1 mesh with each level broadened by a Gaussian of 0.1 eV, so edges are blurred and a wide band can show false dips. The colour scale is stretched at its low end, so that faint states show.

## Limits

The faces are clean and in vacuum. Water, adsorbates or another termination add dipoles, which would move these levels. Spin–orbit coupling is left out, and would move an edge that lies on a heavy element. An edge that lies in a shell with a U moves with that U, whose own error isn't in the bar, and multiplets are left out. (001) gives no band edges, since its slab has no gap, so the face's own states set the potential inside it.
